# The statistical mechanics of KSe5Br3N4O3

The nominal charges in KSe5Br3N4O3 are K +1, Se +4, Br -1, N -3 and O -2. This works out the orderings within each of its polymorphs, which polymorph is lowest at each temperature, and whether it would split into other compounds. These energies come from a learned interatomic potential, not from DFT, and are for static structures at zero pressure. Heights are in meV per atom above the lowest state that the search found. A structure is given by its space group, its conventional cell in Å and degrees, and one atom of each site, with its Wyckoff position and fractional coordinates. Wave vectors and meshes refer to the primitive cell that was calculated, which isn't always the one printed. An atom's neighbours are those within 1.2 times the distance of its nearest, with each distance scaled by the two atoms' covalent radii, and any within the sum of those radii.

## Exchanges

The energy in eV to exchange two atoms and relax, from the cheapest to the dearest exchange tried:
In S1, in a cell of 64 atoms: N with O, 3.67 to 5.95; N with Br, 1.88 to 7.26; O with Br, 0.44 to 2.41; K with Se, 0.91 to 4.80.
In S2, in a cell of 64 atoms: N with O, 5.11 to 5.97; N with Br, 6.94 to 8.41; O with Br, 0.52 to 2.39; K with Se, 1.42 to 5.62.
In S3, in a cell of 64 atoms: N with O, 4.98 to 6.04; N with Br, 7.01 to 7.47; O with Br, 0.75 to 2.63; K with Se, 1.30 to 3.41.
In S4, in a cell of 32 atoms: N with O, 3.99 to 6.01; N with Br, 6.90 to 8.64; O with Br, 0.19 to 2.16; K with Se, 0.92 to 4.11.
In S5, in a cell of 64 atoms: N with O, 4.28 to 6.01; N with Br, 6.98 to 7.46; O with Br, 0.41 to 2.69; K with Se, 1.58 to 4.15.
In S6, in a cell of 64 atoms: N with O, 4.02 to 5.96; N with Br, 7.02 to 8.58; O with Br, 0.33 to 2.55; K with Se, 1.39 to 4.80.
In S7, in a cell of 64 atoms: N with O, 4.99 to 6.00; N with Br, 7.04 to 8.60; O with Br, 0.44 to 2.41; K with Se, 0.92 to 4.41.
In S8, in a cell of 32 atoms: N with O, 3.85 to 6.02; N with Br, 6.92 to 8.53; O with Br, 0.34 to 2.15; K with Se, 0.25 to 2.41.
In S10, in a cell of 64 atoms: N with O, 5.15 to 5.97; N with Br, 6.90 to 8.48; O with Br, 0.57 to 2.28; K with Se, 0.67 to 3.25.
In S11, in a cell of 64 atoms: N with O, 4.07 to 6.05; N with Br, 6.98 to 7.46; O with Br, 0.61 to 2.23; K with Se, 0.77 to 5.40.
In S12, in a cell of 64 atoms: N with O, 5.13 to 5.90; N with Br, 7.12 to 8.60; O with Br, 0.41 to 2.78; K with Se, 1.47 to 5.12.
In S14, in a cell of 32 atoms: N with O, 4.09 to 6.02; N with Br, 6.90 to 8.58; O with Br, 0.62 to 2.06; K with Se, 0.44 to 2.46.

## Framework F1

Framework F1 was taken from state S8. In its cell of 32 atoms, K and Se share sites, which gives 66 arrangements. With the shared sites taken as alike it has space group P1, and 1 symmetry operations map the cell on itself. Symmetry leaves 66 distinct ones, and all were relaxed. In 58 the atoms left the framework as they relaxed.

At 300 K, kT = 0.02585 eV. For F1, the 10 largest terms g exp(−ΔE/kT), with ΔE in eV for the cell of 32 atoms above its lowest ordering, and g the number of arrangements that an ordering stands for:
1 × exp(−0.0000/0.02585) = 1
1 × exp(−0.6207/0.02585) = 3.738e-11
1 × exp(−0.6295/0.02585) = 2.656e-11
1 × exp(−0.6299/0.02585) = 2.62e-11
1 × exp(−0.7135/0.02585) = 1.031e-12
1 × exp(−0.7194/0.02585) = 8.218e-13
1 × exp(−0.7277/0.02585) = 5.956e-13
1 × exp(−0.8044/0.02585) = 3.069e-14
1 × exp(−0.8175/0.02585) = 1.845e-14
1 × exp(−0.8553/0.02585) = 4.287e-15
The other 56 orderings add 4.441e-16.
Z = 1, so F = −kT ln Z = 0.0000 eV for the cell, or 0.00 meV/atom. The mean ΔE is 0.0000 eV, so S = ln Z + ⟨ΔE⟩/kT = 0.000 + 0.000 = 0.000 k for the cell, against ln 66 = 4.190 k for a random arrangement.

At 900 K, kT = 0.07756 eV. For F1, the 10 largest terms g exp(−ΔE/kT), with ΔE in eV for the cell of 32 atoms above its lowest ordering, and g the number of arrangements that an ordering stands for:
1 × exp(−0.0000/0.07756) = 1
1 × exp(−0.6207/0.07756) = 0.0003344
1 × exp(−0.6295/0.07756) = 0.0002984
1 × exp(−0.6299/0.07756) = 0.000297
1 × exp(−0.7135/0.07756) = 0.000101
1 × exp(−0.7194/0.07756) = 9.367e-05
1 × exp(−0.7277/0.07756) = 8.414e-05
1 × exp(−0.8044/0.07756) = 3.131e-05
1 × exp(−0.8175/0.07756) = 2.642e-05
1 × exp(−0.8553/0.07756) = 1.625e-05
The other 56 orderings add 7.316e-06.
Z = 1.001, so F = −kT ln Z = -0.0001 eV for the cell, or 0.00 meV/atom. The mean ΔE is 0.0008 eV, so S = ln Z + ⟨ΔE⟩/kT = 0.001 + 0.011 = 0.012 k for the cell, against ln 66 = 4.190 k for a random arrangement.

For F1 against temperature: the mean energy and the free energy of the arrangements (meV/atom above the lowest state, without vibrations), their entropy and heat capacity (k per atom), the lowest ordering's share, and the Warren–Cowley parameters of nearest shared sites (K-Se), which are negative where unlike neighbours are commoner than by chance. Where the atoms' sizes differ much, that shell can miss the longer bonds, and since the parameters are normalised by the overall composition they can then pass their usual bounds. An ordering's symmetry copies count as arrangements here. A random arrangement's entropy is 0.131 k per atom.
100 K: E +1.6, F +1.6, S 0.000, C 0.000, lowest 100%, α 1.00
200 K: E +1.6, F +1.6, S 0.000, C 0.000, lowest 100%, α 1.00
300 K: E +1.6, F +1.6, S 0.000, C 0.000, lowest 100%, α 1.00
450 K: E +1.6, F +1.6, S 0.000, C 0.000, lowest 100%, α 1.00
600 K: E +1.6, F +1.6, S 0.000, C 0.000, lowest 100%, α 1.00
750 K: E +1.6, F +1.6, S 0.000, C 0.001, lowest 100%, α 1.00
900 K: E +1.6, F +1.6, S 0.000, C 0.003, lowest 100%, α 1.00
1050 K: E +1.7, F +1.6, S 0.001, C 0.007, lowest 100%, α 1.00
1200 K: E +1.8, F +1.5, S 0.003, C 0.015, lowest 99%, α 0.99
1500 K: E +2.4, F +1.4, S 0.008, C 0.034, lowest 96%, α 0.97; 3.2% has left the framework
1800 K: E +3.6, F +1.1, S 0.016, C 0.055, lowest 91%, α 0.93; 7.2% has left the framework

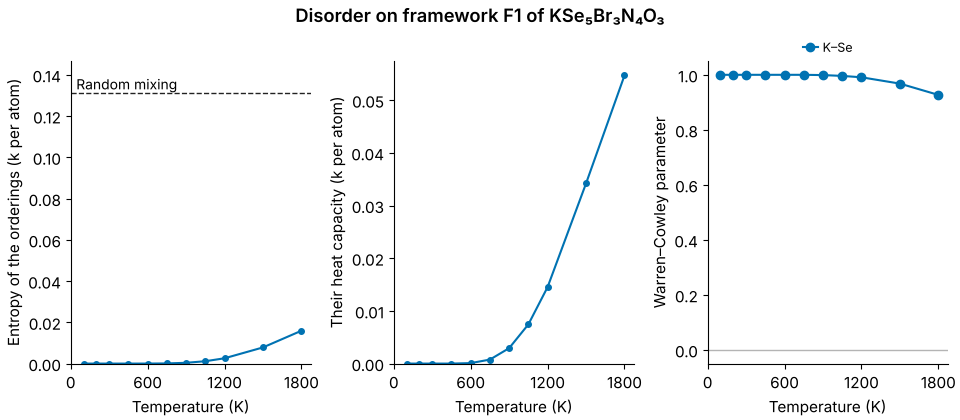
The orderings of framework F1 in equilibrium, without vibrations. Their entropy is 0.000 k per atom at 300 K and 0.000 at 900 K, against 0.131 for random mixing. A negative Warren–Cowley parameter means that unlike neighbours are commoner than by chance.

The lowest ordering of F1:
P1; a 7.591, b 10.634, c 11.388, α 100.8, β 100.2, γ 109.9
K 0.485 0.129 0.846
K 0.137 0.245 0.123
Se 0.735 0.973 0.177
Se 0.127 0.894 0.925
Se 0.021 0.235 0.822
Se 0.173 0.209 0.461
Se 0.965 0.989 0.584
Se 0.361 0.650 0.958
Se 0.170 0.751 0.046
Se 0.639 0.848 0.975
Se 0.646 0.503 0.122
Se 0.817 0.392 0.210
Br 0.972 0.888 0.266
Br 0.890 0.734 0.746
Br 0.669 0.474 0.917
Br 0.308 0.411 0.631
Br 0.142 0.571 0.271
Br 0.477 0.129 0.143
N 0.641 0.637 0.444
N 0.419 0.850 0.683
N 0.380 0.750 0.615
N 0.553 0.525 0.406
N 0.789 0.378 0.551
N 0.458 0.012 0.429
N 0.509 0.927 0.420
N 0.730 0.318 0.614
O 0.211 0.218 0.898
O 0.869 0.213 0.909
O 0.083 0.260 0.349
O 0.883 0.050 0.705
O 0.197 0.036 0.633
O 0.959 0.127 0.507
K has 5 or 6 Br/N/O at 2.65–3.54 Å; Se has 0 to 3 Br/O at 1.61–2.43 Å (uncounted ones from 1.96); N–N contacts of 1.10 Å; Se–Se contacts of 2.26–2.36 Å.
Volume 25.62 Å³/atom. Energy +1.6 meV/atom.

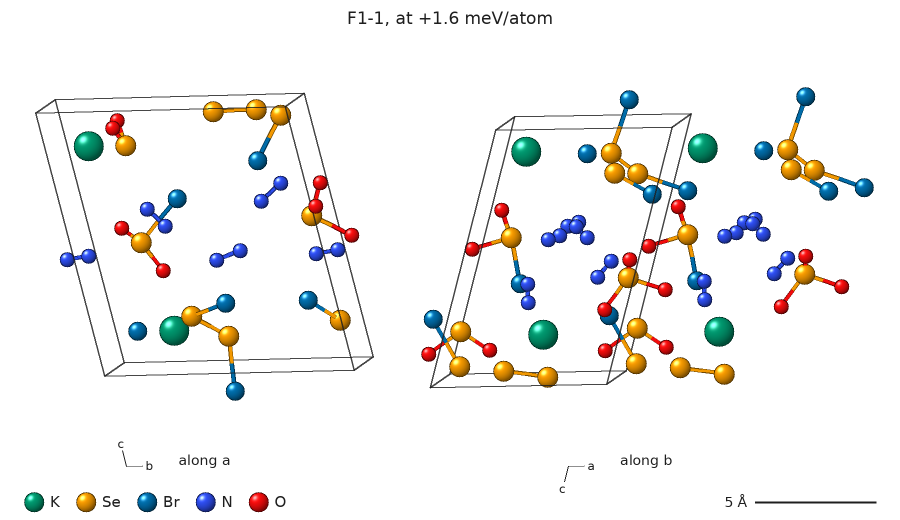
F1-1, at +1.6 meV/atom, seen along a (left) and along b (right), with its conventional cell outlined. The bonds of K are left out.

The special quasirandom structure of F1, relaxed:
P1; a 8.063, b 10.213, c 10.628, α 103.9, β 107.6, γ 99.3
K 0.989 0.940 0.009
K 0.080 0.767 0.631
Se 0.581 0.101 0.967
Se 0.677 0.955 0.674
Se 0.431 0.880 0.962
Se 0.048 0.156 0.784
Se 0.863 0.564 0.871
Se 0.011 0.384 0.041
Se 0.663 0.165 0.344
Se 0.836 0.022 0.296
Se 0.437 0.140 0.125
Se 0.446 0.917 0.477
Br 0.077 0.714 0.165
Br 0.093 0.222 0.262
Br 0.259 0.052 0.548
Br 0.652 0.405 0.651
Br 0.675 0.801 0.311
Br 0.511 0.722 0.790
N 0.409 0.523 0.336
N 0.758 0.468 0.285
N 0.867 0.548 0.372
N 0.367 0.559 0.425
N 0.116 0.476 0.609
N 0.513 0.504 0.988
N 0.399 0.435 0.996
N 0.124 0.370 0.612
O 0.828 0.116 0.667
O 0.076 0.006 0.797
O 0.969 0.677 0.819
O 0.011 0.209 0.943
O 0.804 0.365 0.025
O 0.010 0.448 0.893
K has 6 Br/N/O at 2.65–3.82 Å; Se has 0 to 3 Br/O at 1.60–2.83 Å (uncounted ones from 2.80); N–N contacts of 1.10 Å; Se–Se contacts of 2.24–2.41 Å.
Volume 24.49 Å³/atom. Energy +33.8 meV/atom.

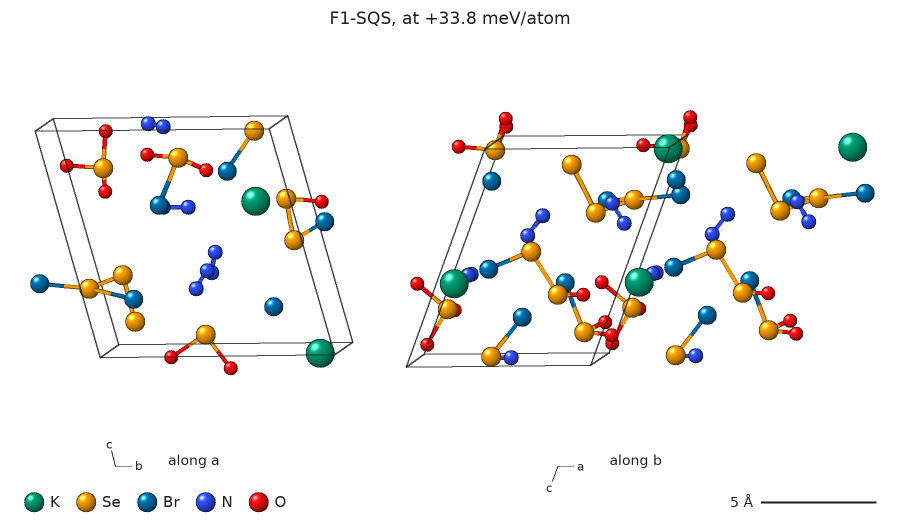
F1-SQS, at +33.8 meV/atom, seen along a (left) and along b (right), with its conventional cell outlined. The bonds of K are left out.

## Competing phases

155 phases of these elements were relaxed in the same potential. They are known or predicted structures, some with an element swapped. The lowest mixture of them with the composition KSe5Br3N4O3, by shares of the atoms, with formation energies in eV per atom:
0.2812 of SeO2 (P42/mbc), -0.7573
0.1875 of Se (P3221), 0.0000
0.2812 of K2SeBr6 (P21/c), -0.9728
0.2500 of N2 (Pa-3), 0.0000
The mixture's formation energy is -0.4866 and that of the lowest state of KSe5Br3N4O3 is -0.4327 eV per atom, so the crystal lies 53.9 meV/atom above the mixture at 0 K, without zero-point energy. At 0 K in this potential, KSe5Br3N4O3 is unstable against decomposition into SeO2, Se, K2SeBr6 and N2. A competing phase that the list lacks would raise that height.

Other phases, with the space group that each started in, its formation energy in eV per atom and its height in meV per atom above that mixture's plane, which isn't unique, as the mixture has fewer phases than elements:
SeBr (Aea2) -0.083, 0
N2 (P42/mnm) 0.000, 0
N2 (R-3c) 0.002, +2
K2SeBr6 (Fm-3m) -0.971, +2
SeBr (P21/c) -0.081, +2
SeO2 (Pmc21) -0.752, +5
Se7Br2 (P-1) -0.031, +6
SeO2 (Pmc21) -0.751, +7
Se (P21/c) 0.020, +20
SeBr4 (C2/c) -0.111, +22
KBr (Fm-3m) -1.998, +25
SeBr4 (P31c) -0.101, +32
K2SeBr4 (I4/mmm) -1.168, +36
Se2Br (Pnma) -0.017, +39
K2Se4O9 (P21/c) -1.147, +52
KBr (P63/mmc) -1.970, +52
KSeBr3 (P21/m) -0.818, +57
KSe2Br4 (P1) -0.585, +64
K2Se2O5 (Pbca) -1.420, +73
KBr (Pm-3m) -1.948, +74
SeBr3 (Cm) -0.041, +84
KBr3 (Pnma) -1.006, +88
KBr2 (C2/m) -1.282, +122
K2SeO4 (Pna21) -1.619, +138
K2SeO4 (Pnma) -1.618, +139
K3Br5 (P1) -1.418, +140
K2Se2O7 (C2/c) -1.278, +150
K2Se2O7 (P-1) -1.278, +150
K2SeO4 (Fddd) -1.607, +150
KBr4 (P1) -0.758, +150
Br2 (Cmce) 0.000, +166
KBr7 (Cmcm) -0.463, +167
K2SeO3 (P-3) -1.662, +198
K2SeO3 (P21/c) -1.654, +207
Br2 (Fddd) 0.056, +222
Se2O5 (P21/c) -0.585, +226
KSe3 (P21/c) -0.583, +387
Br2 (Immm) 0.234, +401
K6Se2O9 (P41212) -1.560, +410
K6Br5 (C2/m) -1.773, +418
K4Br3O2 (C2/c) -1.597, +435
K2Se5 (P212121) -0.672, +436
K2Se5 (C2/m) -0.666, +442
KSe3 (C2) -0.522, +448
KNO3 (Pnma) -1.008, +449
KNO3 (Pnma) -1.007, +450
KNO3 (R3m) -1.007, +451
K2Se4O (Cc) -0.803, +468
K6Br4O (R-3c) -1.775, +504
KSe2 (I-42d) -0.774, +519
K2N2O5 (P1) -0.973, +520
Br2O (P-1) 0.070, +560
KNO2 (Imm2) -0.954, +584
KNO2 (Cm) -0.953, +584
KNO2 (P21/c) -0.953, +584
K4Br3 (R-3m) -1.682, +605
K2Se3 (Cmc21) -0.940, +612
K2Se3 (Pnma) -0.938, +613
K3Se5 (P1) -0.818, +636
K4SeO5 (C2/c) -1.469, +650
BrNO3 (P212121) -0.007, +708
NO2 (Im-3) -0.049, +708
NO2 (P21/c) -0.046, +711
NO2 (Im-3) -0.014, +743
N2O5 (P63/mmc) -0.056, +755
K4Br2O (I4/mmm) -1.648, +778
KBrO3 (R3m) -0.699, +792
KSe (P-62m) -1.113, +826
KSe (P63/mmc) -1.105, +834
K3Br2 (R-3m) -1.554, +840
K3NO4 (Pnma) -1.161, +861
KNO (P21/c) -0.800, +871
K7Br3O2 (I4/mmm) -1.590, +903
K4N2O5 (Ccce) -1.012, +914
K4N2O5 (C2/c) -1.005, +921
Br2 (Pm-3m) 0.758, +924
K4N2O5 (Immm) -0.998, +929
K10Br4O3 (I4/mmm) -1.566, +955
NO4 (Pna21) 0.055, +964
K6Br3O (R-3c) -1.520, +970
KN3 (I4/mcm) 0.004, +974
KN3 (P4/mmm) 0.028, +998
KN3 (C2/m) 0.030, +999
KN3 (R-3m) 0.030, +999
K12Br5O3 (P-62m) -1.508, +1031
K4BrO12 (Im-3) -0.661, +1063
K7BrO12 (R-3) -0.977, +1070
K3BrO (Pnma) -1.508, +1079
K3BrO (Pm-3m) -1.507, +1080
K3NO3 (I4cm) -1.049, +1100
O2 (C2/m) 0.000, +1136
O2 (P41212) 0.000, +1136
KO2 (Immm) -0.906, +1144
KO2 (C2/m) -0.903, +1147
KO2 (I4/mmm) -0.903, +1147
K3BrO (P63/mmc) -1.433, +1155
KO2 (P21/c) -0.894, +1156
KO3 (I4/mcm) -0.628, +1194
K5Se3 (I4/m) -1.229, +1194
KO4 (Immm) -0.486, +1198
KO8 (P1) -0.233, +1207
K2O9 (P21/c) -0.427, +1208
KO3 (Imm2) -0.613, +1209
KO8 (Cm) -0.214, +1226
K2O3 (I-43d) -0.999, +1234
KO8 (C2) -0.200, +1241
K8Br2O3 (C2/m) -1.388, +1286
KN2 (I4/mmm) -0.003, +1290
KO (Cmce) -1.216, +1291
KO (Immm) -1.215, +1292
KN2 (Immm) 0.013, +1306
KO (P-62m) -1.196, +1311
K2Se (Fm-3m) -1.273, +1312
K2Se (Pnma) -1.260, +1326
K12Br3O4 (Im-3m) -1.348, +1367
K5BrO2 (Cmcm) -1.326, +1403
K6BrO3 (P21/m) -1.259, +1425
K6Se2O (P-3m1) -1.228, +1484
K4BrO (C2/c) -1.205, +1597
K4SeO (P21/c) -1.155, +1620
K6SeO2 (P4/mmm) -1.161, +1677
K6BrO2 (C2/m) -1.158, +1698
K2O (Fm-3m) -1.182, +1782
K2O (Pbca) -1.182, +1782
K2O (Immm) -1.182, +1782
K5BrO (C2/c) -1.003, +1954
K6BrO (C2/m) -0.864, +2207
K3O (P-1) -0.850, +2343
K3O (P63/mcm) -0.826, +2367
K9O2 (P21/m) -0.622, +2757
K6O (P63/m) -0.488, +2998
K13O2 (P-1) -0.443, +3069
K7O (P-6m2) -0.414, +3121
K (Fm-3m) 0.000, +3878
K (R-3m) 0.001, +3879
K (P63/mmc) 0.001, +3880
K (Im-3m) 0.003, +3881

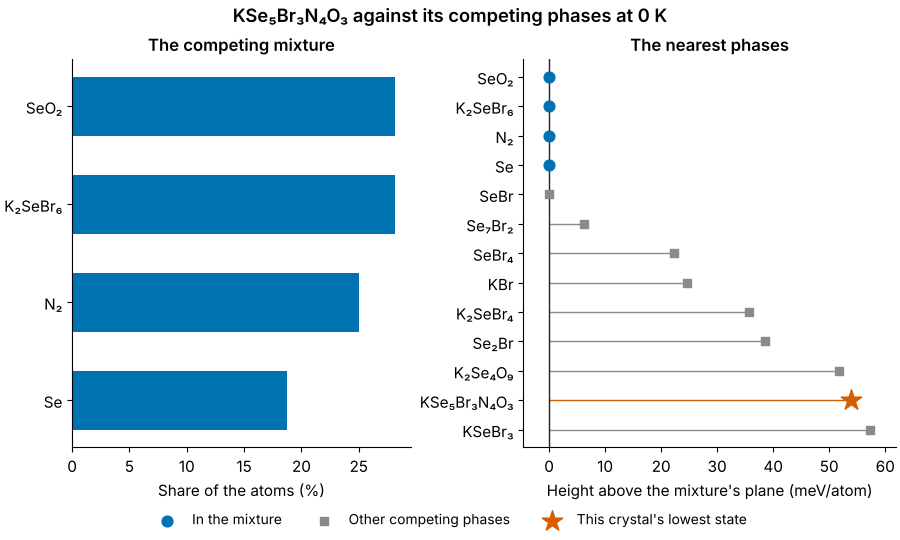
At 0 K the lowest state of KSe5Br3N4O3 lies 53.9 meV/atom above the lowest mixture of the competing phases that were tried, which by shares of the atoms is 28% SeO2, 28% K2SeBr6, 25% N2 and 19% Se. On the right, the lowest form of each nearby phase is set against a plane through the mixture's energies. With fewer phases than elements that plane isn't unique, so the other phases' heights depend on its choice.

## The polymorphs against temperature

A polymorph is one ordered structure, or one framework with all its orderings, and states of nearly the same structure count as one. Its free energy is its static energy, with the free energy of its own orderings if it has any, plus harmonic vibrations, which for a framework are interpolated between those of up to three orderings. The symmetry copies of a framework's lowest ordering don't count as entropy in it, though some may remain where its symmetry wasn't found. Polymorphs don't mix: at each temperature the crystal takes the one of lowest free energy. The harmonic estimate flatters floppy frameworks, above all when hot, and knows nothing of melting. Orderings are worked out for only a few frameworks at most, so any other polymorph has no entropy of mixing, and its free energy is an upper bound.

The polymorphs in order of free energy at 300 K, with the space group (at a tolerance of its own, so it can differ from the other tables') and the volume in Å³/atom of the lowest state, and the energy in meV per atom above the products: static, and then the free energy at 100, 300, 600 and 900 K:
F1, P1, 25.62: +55.5; +57.3, +77.8, +128.7, +244.0 (orderings of one framework)
S4, P1, 25.34: +54.9; +57.1, +78.1, +129.8, +246.0
S11, P1, 25.69: +55.6; +58.0, +79.2, +131.2, +247.6
S20, P1, 25.98: +57.5; +59.3, +79.5, +130.1, +245.0
S3, P1, 25.81: +54.2; +57.2, +79.6, +133.4, +251.7
S16, P1, 25.18: +56.9; +58.9, +79.8, +131.1, +246.9
S44, P1, 25.94: +59.5; +60.8, +80.2, +129.5, +243.1 (soft modes, so its free energy is rough)
S46, P1, 26.02: +59.6; +61.0, +80.4, +129.8, +243.5 (soft modes, so its free energy is rough)
S38, P1, 26.21: +59.3; +60.8, +80.4, +130.0, +244.1 (soft modes, so its free energy is rough)
S1, P1, 24.77: +53.9; +57.1, +80.4, +135.5, +255.1
S10, P1, 25.66: +55.5; +58.3, +80.5, +134.1, +252.0
S2, P1, 25.74: +54.0; +57.3, +80.5, +135.6, +255.0
S39, P1, 26.14: +59.4; +61.0, +80.8, +130.6, +244.9 (soft modes, so its free energy is rough)
S30, P1, 25.97: +58.6; +60.5, +80.8, +131.5, +246.6
S68, P1, 25.96: +60.5; +61.6, +80.9, +129.8, +243.0 (soft modes, so its free energy is rough)
S71, P1, 26.54: +60.7; +62.0, +81.5, +131.0, +244.8 (soft modes, so its free energy is rough)
S7, P1, 25.08: +55.4; +58.5, +81.5, +136.2, +255.3
S5, P1, 25.14: +55.2; +58.5, +81.6, +136.6, +255.9
S6, P1, 24.76: +55.4; +58.7, +82.0, +137.2, +256.8
S12, P1, 24.81: +55.7; +59.1, +82.6, +138.1, +257.9
S144, P1, 26.48: +63.0; +64.2, +83.7, +133.1, +246.9 (soft modes, so its free energy is rough)
S1468, P1, 26.33: +79.1; +81.6, +103.8, +157.1, +274.8 (vibrations borrowed from the most alike state)

Would KSe5Br3N4O3 split into other compounds? At each temperature in K, its lowest polymorph, that polymorph's free energy in meV per atom above the products', so that it splits where this is positive, and the reaction:
0 (static): S1, +53.9; 2 KSe5Br3N4O3 → 3 SeO2 + 6 Se + K2SeBr6 + 8 N (as solid N2)
100: S4, +57.1; 2 KSe5Br3N4O3 → K2SeBr6 + 3 SeO2 + 6 Se + 4 N2 (gas)
200: F1, +68.0; 2 KSe5Br3N4O3 → K2SeBr6 + 3 SeO2 + 6 Se + 4 N2 (gas)
300: F1, +77.8; 2 KSe5Br3N4O3 → K2SeBr6 + 3 SeO2 + 6 Se + 4 N2 (gas)
450: F1, +94.3; 2 KSe5Br3N4O3 → 2 KBr + 3 SeO2 + 3 Se + 4 N2 (gas) + 2 Se2Br2 (gas)
600: F1, +128.7; 2 KSe5Br3N4O3 → 2 KBr + 3 Se + 3 SeO2 (gas) + 4 N2 (gas) + 2 Se2Br2 (gas)
750: S44, +185.4; 16 KSe5Br3N4O3 → 16 KBr + 24 SeO2 (gas) + 32 N2 (gas) + 16 Se2Br2 (gas) + 3 Se8 (gas)
900: S68, +243.0; 16 KSe5Br3N4O3 → 16 KBr + 24 SeO2 (gas) + 32 N2 (gas) + 16 Se2Br2 (gas) + 3 Se8 (gas)

In this potential, at 100, 200 and 300 K KSe5Br3N4O3 is unstable, and would split into K2SeBr6, Se, SeO2 and N2 gas; at 450 K it is unstable, and would split into KBr, Se, SeO2, N2 gas and Se2Br2 gas; at 600 K it is unstable, and would split into KBr, Se, N2 gas, Se2Br2 gas and SeO2 gas; at 750 and 900 K it is unstable, and would split into KBr, N2 gas, Se8 gas, Se2Br2 gas and SeO2 gas. The products are the lowest mixture of the competing phases at each temperature, as ordered harmonic solids or ideal gases at 1 bar. There are no liquids, so a temperature at which a gas appears is rough. They form no solid solutions, which flatters a hot crystal. Nothing here says how fast it would split. Among the products at 0 K, K2SeBr6 came from a known structure with an element swapped. SeO2 and N2 had over 1% of imaginary modes in a small supercell, which were counted as real, so the products' free energy is rough.

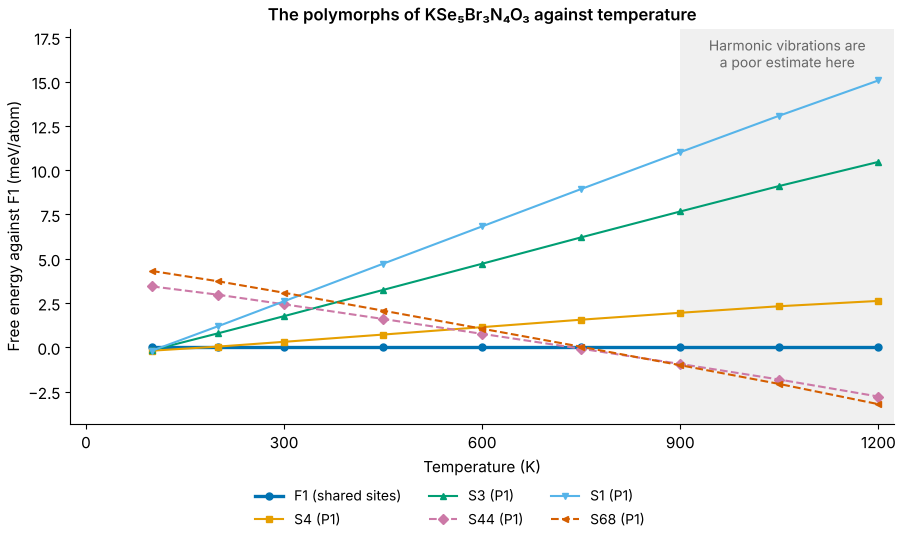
The free energies of the 6 polymorphs that come nearest to the lowest at some temperature up to 900 K, each with harmonic vibrations and any orderings of its own. The lowest is S4 at 100 K, F1 from 200 to 600 K, S44 at 750 K and S68 at 900 K. The next is S4 at 300 K, 0.3 meV/atom higher, and S44 at 900 K, 0.1 meV/atom higher. Dashed lines are rough: S44 and S68 owe much to soft modes, where the harmonic estimate is poor.

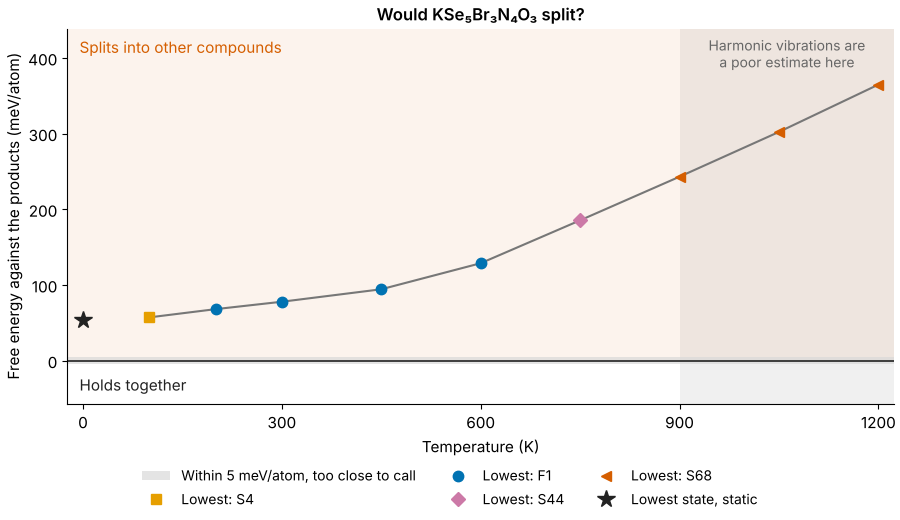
The free energy of the lowest polymorph against the lowest products at each temperature, in the learned potential with harmonic vibrations on both sides. It lies at +77.8 meV/atom at 300 K and +243.0 at 900 K. S44 and S68 owe much to soft modes, where the harmonic estimate is poor. The products are K2SeBr6, Se, SeO2 and N2 gas at 300 K, and KBr, N2 gas, Se8 gas, Se2Br2 gas and SeO2 gas at 900 K. By 1200 K they are KBr, N2 gas, Se2 gas, Se2Br2 gas and SeO2 gas. They form no solid solutions, and nothing is allowed to melt.
